# Thermoelectric transport: Si3SnGeO9, polymorph F1

The bands are VASP's, in r²SCAN, with a Hubbard U where the polymorph has one.

The nominal charges in Si3SnGeO9 are Si +4, Sn +2, Ge +4 and O -2.

## Thermoelectric transport in Si3SnGeO9 (F1)

The values are means over the orderings F1-1 (17%) and F1-28 (66%), by the shares that they stand for at 300 K. The other 17% of the polymorph is left out, and may differ. Each is treated as a perfect crystal, so the scattering by disorder among them is left out. The bands, and any rates of scattering, are those of the calculation of the carriers.

## Ordering F1-1

### From the bands alone

The Seebeck coefficient S is the mean entropy that a carrier takes with it, over its charge. It depends on how the time between collisions changes with energy, and not on its size, so with few carriers, all of one kind, the bands nearly settle it. Rigid bands are filled to each doping. Two simple models show how much it hangs on the scattering: one time for all carriers, and a rate in proportion to the density of states, as sound waves give. σ/τ is the conductivity for each second of that one time. A mean S is tr(σS)/tr σ, in which each direction counts by its conductivity, so off-diagonal terms can put it outside the three entries shown. The second model's rate can turn the sign of S, which is that model's doing and no prediction. Where heat excites about as many carriers as the doping gives, electrons and holes cancel in S, which then hangs on the gap and on the ratio of their times.

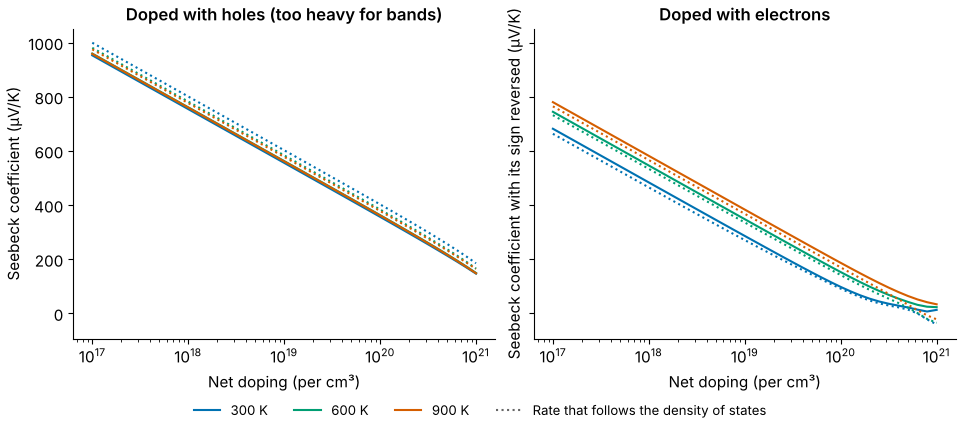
The Seebeck coefficient of ordering F1-1 of Si3SnGeO9 (F1) from its bands alone, for grains side by side. Solid lines give every carrier the same time between collisions, and dotted ones a rate of scattering in proportion to the density of states. Where the carriers are too heavy for bands, the values are only formal.

With holes, which are too heavy for band transport, so that these are formal values, BoltzTraP2's sums give the following, with S in μV/K:

| T (K) | Net doping per cm³ | Fermi level into the band (eV) | S xx | S yy | S zz | Mean S | Mean S in the second model | σ/τ (S/(m s)) |
| --- | --- | --- | --- | --- | --- | --- | --- | --- |
| 300 | 10¹⁷ | −0.244 | +960 | +884 | +878 | +953 | +999 | 2.13×10¹⁴ |
| 300 | 3×10¹⁷ | −0.216 | +865 | +789 | +783 | +858 | +905 | 6.40×10¹⁴ |
| 300 | 10¹⁸ | −0.184 | +762 | +685 | +680 | +754 | +801 | 2.13×10¹⁵ |
| 300 | 3×10¹⁸ | −0.156 | +667 | +591 | +585 | +660 | +706 | 6.40×10¹⁵ |
| 300 | 10¹⁹ | −0.125 | +563 | +487 | +481 | +556 | +602 | 2.13×10¹⁶ |
| 300 | 3×10¹⁹ | −0.096 | +468 | +392 | +386 | +461 | +507 | 6.40×10¹⁶ |
| 300 | 10²⁰ | −0.064 | +364 | +287 | +280 | +357 | +403 | 2.13×10¹⁷ |
| 300 | 3×10²⁰ | −0.033 | +266 | +188 | +181 | +260 | +304 | 6.37×10¹⁷ |
| 300 | 10²¹ | +0.009 | +152 | +69 | +57 | +147 | +185 | 2.11×10¹⁸ |
| 600 | 10¹⁷ | −0.509 | +963 | +908 | +904 | +959 | +981 | 1.95×10¹⁴ |
| 600 | 3×10¹⁷ | −0.452 | +868 | +813 | +810 | +865 | +886 | 5.85×10¹⁴ |
| 600 | 10¹⁸ | −0.390 | +764 | +710 | +706 | +761 | +782 | 1.95×10¹⁵ |
| 600 | 3×10¹⁸ | −0.333 | +669 | +615 | +611 | +666 | +688 | 5.85×10¹⁵ |
| 600 | 10¹⁹ | −0.271 | +566 | +511 | +508 | +563 | +584 | 1.95×10¹⁶ |
| 600 | 3×10¹⁹ | −0.214 | +471 | +416 | +413 | +468 | +489 | 5.85×10¹⁶ |
| 600 | 10²⁰ | −0.150 | +366 | +311 | +308 | +363 | +383 | 1.94×10¹⁷ |
| 600 | 3×10²⁰ | −0.090 | +268 | +214 | +210 | +265 | +285 | 5.79×10¹⁷ |
| 600 | 10²¹ | −0.012 | +151 | +99 | +98 | +149 | +166 | 1.87×10¹⁸ |
| 900 | 10¹⁷ | −0.780 | +960 | +921 | +923 | +958 | +975 | 1.69×10¹⁴ |
| 900 | 3×10¹⁷ | −0.695 | +865 | +826 | +828 | +864 | +880 | 5.06×10¹⁴ |
| 900 | 10¹⁸ | −0.602 | +762 | +723 | +724 | +760 | +777 | 1.69×10¹⁵ |
| 900 | 3×10¹⁸ | −0.517 | +667 | +628 | +629 | +665 | +682 | 5.06×10¹⁵ |
| 900 | 10¹⁹ | −0.423 | +563 | +524 | +526 | +561 | +578 | 1.69×10¹⁶ |
| 900 | 3×10¹⁹ | −0.337 | +468 | +429 | +431 | +466 | +483 | 5.05×10¹⁶ |
| 900 | 10²⁰ | −0.242 | +363 | +325 | +326 | +362 | +378 | 1.68×10¹⁷ |
| 900 | 3×10²⁰ | −0.152 | +265 | +227 | +230 | +264 | +280 | 4.96×10¹⁷ |
| 900 | 10²¹ | −0.041 | +149 | +114 | +119 | +148 | +164 | 1.55×10¹⁸ |

With four different tenths of the k-points left out of the fit, the mean S at 300 K and 10¹⁹ holes per cm³ is +555.9, +556.5, +556.1 and +555.9.

With electrons, BoltzTraP2's sums give the following, with S in μV/K:

| T (K) | Net doping per cm³ | Fermi level into the band (eV) | S xx | S yy | S zz | Mean S | Mean S in the second model | σ/τ (S/(m s)) |
| --- | --- | --- | --- | --- | --- | --- | --- | --- |
| 300 | 10¹⁷ | −0.146 | −685 | −683 | −599 | −682 | −663 | 2.66×10¹⁵ |
| 300 | 3×10¹⁷ | −0.118 | −590 | −588 | −504 | −587 | −568 | 7.97×10¹⁵ |
| 300 | 10¹⁸ | −0.087 | −487 | −485 | −400 | −483 | −465 | 2.66×10¹⁶ |
| 300 | 3×10¹⁸ | −0.058 | −392 | −390 | −306 | −389 | −371 | 7.96×10¹⁶ |
| 300 | 10¹⁹ | −0.024 | −289 | −287 | −202 | −286 | −271 | 2.64×10¹⁷ |
| 300 | 3×10¹⁹ | +0.012 | −196 | −194 | −108 | −193 | −182 | 7.84×10¹⁷ |
| 300 | 10²⁰ | +0.070 | −100 | −97 | −16 | −98 | −91 | 2.52×10¹⁸ |
| 300 | 3×10²⁰ | +0.191 | −39 | −36 | +24 | −37 | −31 | 6.80×10¹⁸ |
| 300 | 10²¹ | +0.488 | −24 | +27 | −151 | −13 | +41 | 1.40×10¹⁹ |
| 600 | 10¹⁷ | −0.338 | −748 | −743 | −655 | −744 | −732 | 2.50×10¹⁵ |
| 600 | 3×10¹⁷ | −0.281 | −653 | −648 | −561 | −650 | −637 | 7.50×10¹⁵ |
| 600 | 10¹⁸ | −0.219 | −549 | −544 | −457 | −546 | −534 | 2.50×10¹⁶ |
| 600 | 3×10¹⁸ | −0.161 | −455 | −450 | −362 | −451 | −439 | 7.49×10¹⁶ |
| 600 | 10¹⁹ | −0.097 | −351 | −346 | −258 | −348 | −336 | 2.49×10¹⁷ |
| 600 | 3×10¹⁹ | −0.034 | −257 | −252 | −163 | −254 | −242 | 7.42×10¹⁷ |
| 600 | 10²⁰ | +0.053 | −156 | −150 | −60 | −152 | −141 | 2.40×10¹⁸ |
| 600 | 3×10²⁰ | +0.186 | −76 | −66 | −1 | −71 | −58 | 6.60×10¹⁸ |
| 600 | 10²¹ | +0.470 | −42 | +35 | −127 | −23 | +35 | 1.41×10¹⁹ |
| 900 | 10¹⁷ | −0.545 | −786 | −774 | −699 | −780 | −764 | 2.35×10¹⁵ |
| 900 | 3×10¹⁷ | −0.460 | −691 | −679 | −604 | −685 | −670 | 7.06×10¹⁵ |
| 900 | 10¹⁸ | −0.366 | −588 | −575 | −501 | −582 | −566 | 2.35×10¹⁶ |
| 900 | 3×10¹⁸ | −0.281 | −493 | −481 | −406 | −487 | −471 | 7.05×10¹⁶ |
| 900 | 10¹⁹ | −0.185 | −389 | −377 | −303 | −383 | −368 | 2.34×10¹⁷ |
| 900 | 3×10¹⁹ | −0.094 | −295 | −282 | −209 | −289 | −273 | 6.98×10¹⁷ |
| 900 | 10²⁰ | +0.021 | −193 | −178 | −114 | −187 | −170 | 2.26×10¹⁸ |
| 900 | 3×10²⁰ | +0.172 | −109 | −84 | −90 | −99 | −77 | 6.22×10¹⁸ |
| 900 | 10²¹ | +0.451 | −55 | +29 | −110 | −33 | +22 | 1.36×10¹⁹ |

With four different tenths of the k-points left out of the fit, the mean S at 300 K and 10¹⁹ electrons per cm³ is −285.9, −285.7, −286.0 and −285.9.

## Ordering F1-28

### From the bands alone

The Seebeck coefficient S is the mean entropy that a carrier takes with it, over its charge. It depends on how the time between collisions changes with energy, and not on its size, so with few carriers, all of one kind, the bands nearly settle it. Rigid bands are filled to each doping. Two simple models show how much it hangs on the scattering: one time for all carriers, and a rate in proportion to the density of states, as sound waves give. σ/τ is the conductivity for each second of that one time. A mean S is tr(σS)/tr σ, in which each direction counts by its conductivity, so off-diagonal terms can put it outside the three entries shown. The second model's rate can turn the sign of S, which is that model's doing and no prediction. Where heat excites about as many carriers as the doping gives, electrons and holes cancel in S, which then hangs on the gap and on the ratio of their times.

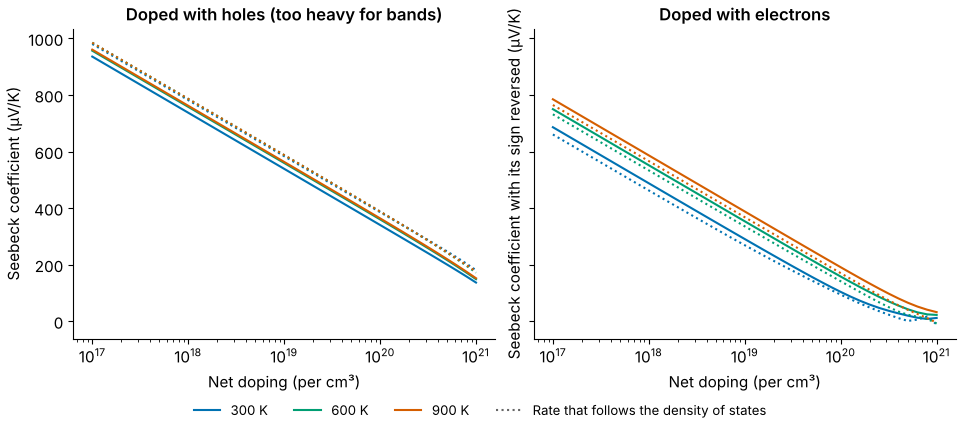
The Seebeck coefficient of ordering F1-28 of Si3SnGeO9 (F1) from its bands alone, for grains side by side. Solid lines give every carrier the same time between collisions, and dotted ones a rate of scattering in proportion to the density of states. Where the carriers are too heavy for bands, the values are only formal.

With holes, which are too heavy for band transport, so that these are formal values, BoltzTraP2's sums give the following, with S in μV/K:

| T (K) | Net doping per cm³ | Fermi level into the band (eV) | S xx | S yy | S zz | Mean S | Mean S in the second model | σ/τ (S/(m s)) |
| --- | --- | --- | --- | --- | --- | --- | --- | --- |
| 300 | 10¹⁷ | −0.233 | +946 | +859 | +899 | +936 | +980 | 2.69×10¹⁴ |
| 300 | 3×10¹⁷ | −0.204 | +852 | +764 | +804 | +841 | +886 | 8.08×10¹⁴ |
| 300 | 10¹⁸ | −0.173 | +748 | +660 | +701 | +737 | +782 | 2.69×10¹⁵ |
| 300 | 3×10¹⁸ | −0.145 | +653 | +566 | +606 | +643 | +687 | 8.08×10¹⁵ |
| 300 | 10¹⁹ | −0.114 | +549 | +462 | +502 | +539 | +583 | 2.69×10¹⁶ |
| 300 | 3×10¹⁹ | −0.085 | +455 | +367 | +407 | +444 | +489 | 8.06×10¹⁶ |
| 300 | 10²⁰ | −0.053 | +350 | +261 | +302 | +340 | +386 | 2.67×10¹⁷ |
| 300 | 3×10²⁰ | −0.021 | +255 | +162 | +204 | +245 | +292 | 7.92×10¹⁷ |
| 300 | 10²¹ | +0.023 | +144 | +40 | +84 | +137 | +180 | 2.58×10¹⁸ |
| 600 | 10¹⁷ | −0.495 | +961 | +886 | +910 | +957 | +985 | 2.49×10¹⁴ |
| 600 | 3×10¹⁷ | −0.438 | +867 | +791 | +815 | +862 | +890 | 7.47×10¹⁴ |
| 600 | 10¹⁸ | −0.376 | +763 | +687 | +712 | +758 | +786 | 2.49×10¹⁵ |
| 600 | 3×10¹⁸ | −0.319 | +668 | +593 | +617 | +663 | +691 | 7.47×10¹⁵ |
| 600 | 10¹⁹ | −0.257 | +564 | +489 | +513 | +560 | +588 | 2.49×10¹⁶ |
| 600 | 3×10¹⁹ | −0.199 | +469 | +394 | +418 | +465 | +493 | 7.46×10¹⁶ |
| 600 | 10²⁰ | −0.136 | +365 | +289 | +313 | +360 | +388 | 2.48×10¹⁷ |
| 600 | 3×10²⁰ | −0.075 | +267 | +190 | +214 | +263 | +290 | 7.40×10¹⁷ |
| 600 | 10²¹ | +0.005 | +152 | +74 | +94 | +149 | +172 | 2.40×10¹⁸ |
| 900 | 10¹⁷ | −0.763 | +963 | +904 | +915 | +960 | +985 | 2.24×10¹⁴ |
| 900 | 3×10¹⁷ | −0.678 | +868 | +809 | +820 | +866 | +890 | 6.72×10¹⁴ |
| 900 | 10¹⁸ | −0.585 | +765 | +705 | +716 | +762 | +786 | 2.24×10¹⁵ |
| 900 | 3×10¹⁸ | −0.500 | +670 | +611 | +621 | +667 | +692 | 6.72×10¹⁵ |
| 900 | 10¹⁹ | −0.406 | +566 | +507 | +518 | +563 | +588 | 2.24×10¹⁶ |
| 900 | 3×10¹⁹ | −0.320 | +471 | +412 | +422 | +468 | +493 | 6.71×10¹⁶ |
| 900 | 10²⁰ | −0.225 | +366 | +307 | +317 | +364 | +388 | 2.23×10¹⁷ |
| 900 | 3×10²⁰ | −0.135 | +269 | +210 | +219 | +266 | +290 | 6.62×10¹⁷ |
| 900 | 10²¹ | −0.020 | +154 | +97 | +99 | +152 | +176 | 2.10×10¹⁸ |

With four different tenths of the k-points left out of the fit, the mean S at 300 K and 10¹⁹ holes per cm³ is +538.9, +539.7, +539.1 and +538.4.

With electrons, BoltzTraP2's sums give the following, with S in μV/K:

| T (K) | Net doping per cm³ | Fermi level into the band (eV) | S xx | S yy | S zz | Mean S | Mean S in the second model | σ/τ (S/(m s)) |
| --- | --- | --- | --- | --- | --- | --- | --- | --- |
| 300 | 10¹⁷ | −0.147 | −692 | −687 | −605 | −686 | −660 | 2.46×10¹⁵ |
| 300 | 3×10¹⁷ | −0.119 | −597 | −592 | −510 | −591 | −566 | 7.39×10¹⁵ |
| 300 | 10¹⁸ | −0.087 | −493 | −489 | −406 | −488 | −462 | 2.46×10¹⁶ |
| 300 | 3×10¹⁸ | −0.058 | −399 | −394 | −312 | −393 | −369 | 7.37×10¹⁶ |
| 300 | 10¹⁹ | −0.025 | −296 | −291 | −208 | −290 | −269 | 2.44×10¹⁷ |
| 300 | 3×10¹⁹ | +0.010 | −203 | −198 | −112 | −198 | −182 | 7.21×10¹⁷ |
| 300 | 10²⁰ | +0.066 | −108 | −101 | −15 | −104 | −94 | 2.29×10¹⁸ |
| 300 | 3×10²⁰ | +0.173 | −45 | −30 | +42 | −39 | −26 | 5.99×10¹⁸ |
| 300 | 10²¹ | +0.437 | −12 | +11 | −172 | −12 | +11 | 1.08×10¹⁹ |
| 600 | 10¹⁷ | −0.342 | −758 | −742 | −660 | −750 | −732 | 2.24×10¹⁵ |
| 600 | 3×10¹⁷ | −0.285 | −663 | −648 | −565 | −655 | −637 | 6.71×10¹⁵ |
| 600 | 10¹⁸ | −0.222 | −560 | −544 | −462 | −551 | −533 | 2.24×10¹⁶ |
| 600 | 3×10¹⁸ | −0.165 | −465 | −449 | −367 | −457 | −439 | 6.70×10¹⁶ |
| 600 | 10¹⁹ | −0.101 | −362 | −345 | −263 | −353 | −335 | 2.23×10¹⁷ |
| 600 | 3×10¹⁹ | −0.038 | −268 | −251 | −167 | −259 | −242 | 6.60×10¹⁷ |
| 600 | 10²⁰ | +0.045 | −167 | −146 | −62 | −158 | −141 | 2.12×10¹⁸ |
| 600 | 3×10²⁰ | +0.165 | −87 | −50 | 0 | −74 | −54 | 5.57×10¹⁸ |
| 600 | 10²¹ | +0.428 | −27 | +23 | −140 | −22 | +8 | 1.09×10¹⁹ |
| 900 | 10¹⁷ | −0.553 | −797 | −767 | −709 | −785 | −765 | 2.03×10¹⁵ |
| 900 | 3×10¹⁷ | −0.467 | −702 | −673 | −614 | −690 | −670 | 6.08×10¹⁵ |
| 900 | 10¹⁸ | −0.374 | −599 | −569 | −510 | −586 | −566 | 2.02×10¹⁶ |
| 900 | 3×10¹⁸ | −0.288 | −504 | −474 | −416 | −492 | −471 | 6.07×10¹⁶ |
| 900 | 10¹⁹ | −0.193 | −400 | −370 | −312 | −388 | −368 | 2.01×10¹⁷ |
| 900 | 3×10¹⁹ | −0.103 | −306 | −275 | −219 | −294 | −273 | 5.98×10¹⁷ |
| 900 | 10²⁰ | +0.009 | −204 | −169 | −126 | −191 | −170 | 1.92×10¹⁸ |
| 900 | 3×10²⁰ | +0.148 | −118 | −68 | −107 | −102 | −78 | 5.08×10¹⁸ |
| 900 | 10²¹ | +0.413 | −40 | +20 | −122 | −32 | +5 | 1.06×10¹⁹ |

With four different tenths of the k-points left out of the fit, the mean S at 300 K and 10¹⁹ electrons per cm³ is −290.6, −290.5, −290.5 and −290.5.

### With calculated scattering

The power factor S²σ needs the time between collisions, which the calculation of the mobility gave state by state. The figure of merit is zT = S²σT/(κₑ + κₗ), where κₑ is the heat that the carriers conduct and κₗ the lattice's. The means are for grains side by side, which is the most that a polycrystal can conduct. In their Seebeck coefficient each direction counts by its conductivity, whereas AMSET's printout, shown with the mobility, has the plain mean. By convention here, the highest power factor is sought only where the Seebeck coefficient is at least 100 μV/K in size, and the highest zT at any doping. L = κₑ/σT is the Lorenz number, which tends to π²k²/3e² in a metal. The lattice's conductivity is the polymorph's mean from its phonons in the learned potential, with that calculation's limits, which grow when it is hot: 2.2 W/(m K) at 300 K, 1.6 W/(m K) at 600 K and 1.5 W/(m K) at 900 K.

κₗ here is the first run's. The later one changes zT by about its error bar or less.

With electrons at 300 K, the tensors that AMSET returned give:

| Electrons per cm³ | σ (S/cm) | S (μV/K) | S²σ (μW/(cm K²)) | κₑ (W/(m K)) | L (10⁻⁸ V²/K²) | zT |
| --- | --- | --- | --- | --- | --- | --- |
| 3×10¹⁷ | 0.437 | −536 | 0.126 | 1.07×10⁻⁴ | 0.82 | 0.0017 |
| 10¹⁸ | 1.27 | −437 | 0.244 | 3.37×10⁻⁴ | 0.88 | 0.0032 |
| 3×10¹⁸ | 3.27 | −348 | 0.396 | 9.58×10⁻⁴ | 0.98 | 0.0053 |
| 10¹⁹ | 9.22 | −250 | 0.575 | 0.00308 | 1.11 | 0.0077 |
| 3×10¹⁹ | 23.3 | −163 | 0.622 | 0.00913 | 1.31 | 0.0083 |
| 10²⁰ | 58.7 | −91 | 0.482 | 0.0291 | 1.65 | 0.0064 |
| 3×10²⁰ | 140 | −38 | 0.199 | 0.0751 | 1.79 | 0.0026 |

The power factor peaks, between those rows, at 0.625 μW/(cm K²), with 2.4×10¹⁹ electrons per cm³ and S = −180 μV/K. The coarser mesh gives 0.634. The figure of merit peaks, between those rows, at 0.00832, with 2.2×10¹⁹ electrons per cm³ and S = −184 μV/K. The coarser mesh gives 0.00844. The best row has zT = 6.22×10⁻⁵ W/(m K²) × 300 K / (0.00913 + 2.25) W/(m K) = 0.0083.

With electrons at 600 K, the tensors that AMSET returned give:

| Electrons per cm³ | σ (S/cm) | S (μV/K) | S²σ (μW/(cm K²)) | κₑ (W/(m K)) | L (10⁻⁸ V²/K²) | zT |
| --- | --- | --- | --- | --- | --- | --- |
| 3×10¹⁷ | 0.136 | −616 | 0.0516 | 9.56×10⁻⁵ | 1.17 | 0.0019 |
| 10¹⁸ | 0.434 | −515 | 0.115 | 3.10×10⁻⁴ | 1.19 | 0.0042 |
| 3×10¹⁸ | 1.23 | −425 | 0.221 | 8.99×10⁻⁴ | 1.22 | 0.0081 |
| 10¹⁹ | 3.73 | −327 | 0.398 | 0.00287 | 1.28 | 0.015 |
| 3×10¹⁹ | 10.1 | −238 | 0.576 | 0.00828 | 1.36 | 0.021 |
| 10²⁰ | 29.0 | −147 | 0.628 | 0.0261 | 1.50 | 0.023 |
| 3×10²⁰ | 69.3 | −72 | 0.361 | 0.0704 | 1.69 | 0.013 |

The power factor peaks, between those rows, at 0.643 μW/(cm K²), with 7.1×10¹⁹ electrons per cm³ and S = −172 μV/K. The coarser mesh gives 0.657. The figure of merit peaks, between those rows, at 0.0232, with 6.7×10¹⁹ electrons per cm³ and S = −176 μV/K. The coarser mesh gives 0.0237. The best row has zT = 6.28×10⁻⁵ W/(m K²) × 600 K / (0.0261 + 1.64) W/(m K) = 0.023.

With electrons at 900 K, the tensors that AMSET returned give:

| Electrons per cm³ | σ (S/cm) | S (μV/K) | S²σ (μW/(cm K²)) | κₑ (W/(m K)) | L (10⁻⁸ V²/K²) | zT |
| --- | --- | --- | --- | --- | --- | --- |
| 3×10¹⁷ | 0.0689 | −668 | 0.0307 | 7.55×10⁻⁵ | 1.22 | 0.0019 |
| 10¹⁸ | 0.225 | −566 | 0.0721 | 2.47×10⁻⁴ | 1.22 | 0.0044 |
| 3×10¹⁸ | 0.655 | −474 | 0.147 | 7.23×10⁻⁴ | 1.23 | 0.0090 |
| 10¹⁹ | 2.08 | −374 | 0.291 | 0.00232 | 1.24 | 0.018 |
| 3×10¹⁹ | 5.88 | −283 | 0.472 | 0.00672 | 1.27 | 0.029 |
| 10²⁰ | 17.7 | −185 | 0.609 | 0.0215 | 1.35 | 0.037 |
| 3×10²⁰ | 43.9 | −102 | 0.458 | 0.0596 | 1.51 | 0.027 |
| 10²¹ | 90.0 | −34 | 0.101 | 0.134 | 1.65 | 0.0057 |

The power factor peaks, between those rows, at 0.609 μW/(cm K²), with 1.1×10²⁰ electrons per cm³ and S = −180 μV/K. The coarser mesh gives 0.610. The figure of merit peaks, between those rows, at 0.0369, with 1.0×10²⁰ electrons per cm³ and S = −185 μV/K. The coarser mesh gives 0.0369. The best row has zT = 6.09×10⁻⁵ W/(m K²) × 900 K / (0.0215 + 1.46) W/(m K) = 0.037.

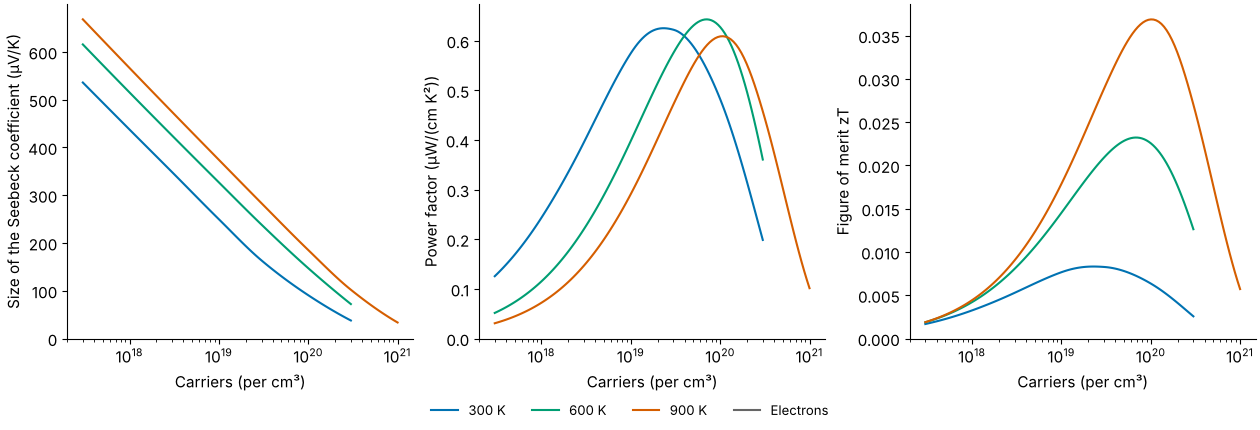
The Seebeck coefficient, power factor and figure of merit of ordering F1-28 of Si3SnGeO9 (F1) against doping, for grains side by side, with calculated scattering rates. Each curve ends at 10²¹ per cm³, or sooner where the Fermi level lies too deep in the band for these sums. The free path is too short for the Boltzmann equation for electrons at 900 K.

### Limits

The error bar on a Seebeck coefficient from the bands alone is its largest change when a tenth of the k-points is left out of the fit. That covers the sampling alone, and not the functional or the model. Along [0 0 1] the electrons' mass is over 3, so their motion that way would be by hopping, and band transport's values along it aren't to be believed. Two of the holes' bands meet within 0.1 eV of the edge. The series rounds such a crossing, which can move the mass by more than its error bar. Spin–orbit coupling is left out of F1-1 and F1-28, though heavy elements make up much of a band edge in the run that relaxed the cell, so that side's mass is uncertain. No power factor of F1-1 is given for holes. The holes' conductivity mass is over 3 electron masses, so they would go only about an atomic spacing between collisions, and band transport doesn't describe them. No power factor of F1-1 is given for electrons. It would need the elastic constants of this cell from DFT. The holes are so heavy that they may hop, and the Seebeck coefficient of a band then doesn't apply. The bands are taken as rigid, and as they are at 0 K. Whether the crystal can be doped so far, or survives these temperatures, isn't decided here.
